# The vibrations of Zn3BP3O12

The nominal charges in Zn3BP3O12 are Zn +2, B +3, P +5 and O -2. These are the harmonic vibrations of its low states, in a learned interatomic potential.

## S1, at 0.0 meV/atom

Harmonic phonons, in a supercell of 114 atoms: the mean frequency is 15.81 THz and the highest 38.58 THz.
This small supercell only interpolates most wave vectors, so imaginary modes in it are weak evidence of instability. They came out at q = (0, 0.5, 0), 1.39i THz (its cell is too large to follow).
The zero-point energy is 98.1 meV/atom. The vibrational free energy is 73.6 meV/atom at 300 K and -104.9 at 900 K, with entropies of 1.99 and 4.61 k per atom.

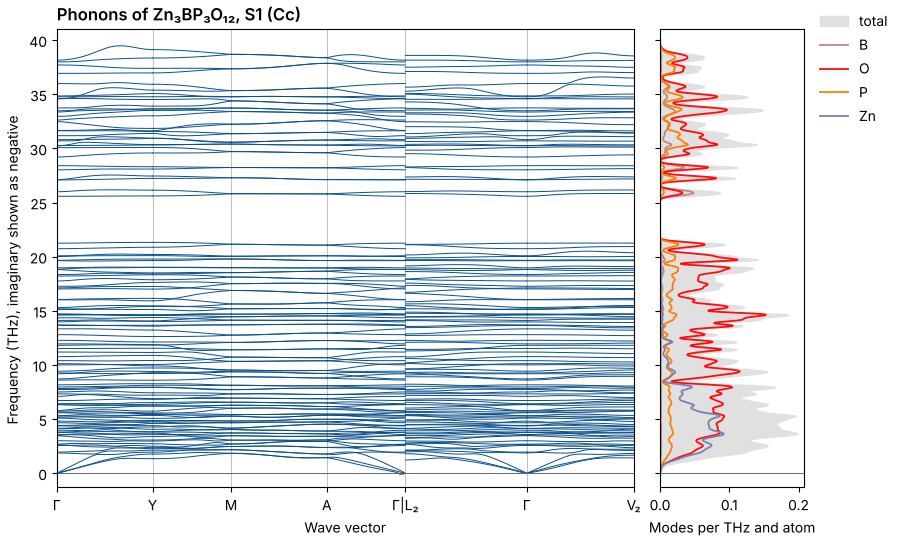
The phonon dispersion of S1, the lowest state, and its density of states by element, from finite displacements in a supercell of 1216 atoms in the learned potential, with no splitting of longitudinal and transverse optical modes at Γ. No branch is imaginary by more than 0.1i THz. The search's smaller supercell had given 1.39i THz at q = (0, 0.5, 0), which this one doesn't bear out. The top tenth of the frequency range, which ends near 39.4 THz, is 61% O and 32% P by kinetic energy, and the lowest 15% of the modes are 46% Zn and 42% O.

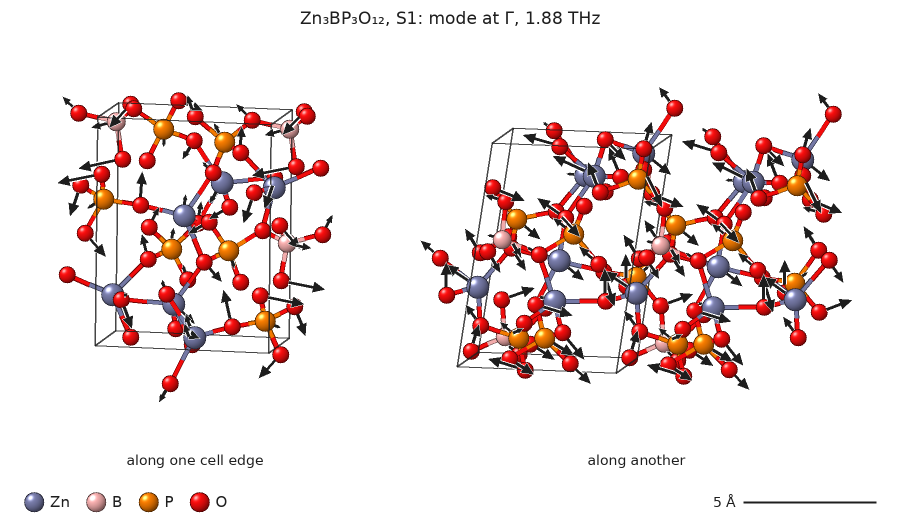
The lowest optical mode at Γ, in S1: 1.88 THz (63 cm⁻¹). By kinetic energy it is 45% O, 44% Zn and 10% P. The arrows give the atoms' displacements, much enlarged and seen along two edges of the cell. Those under 15% of the largest are left out.

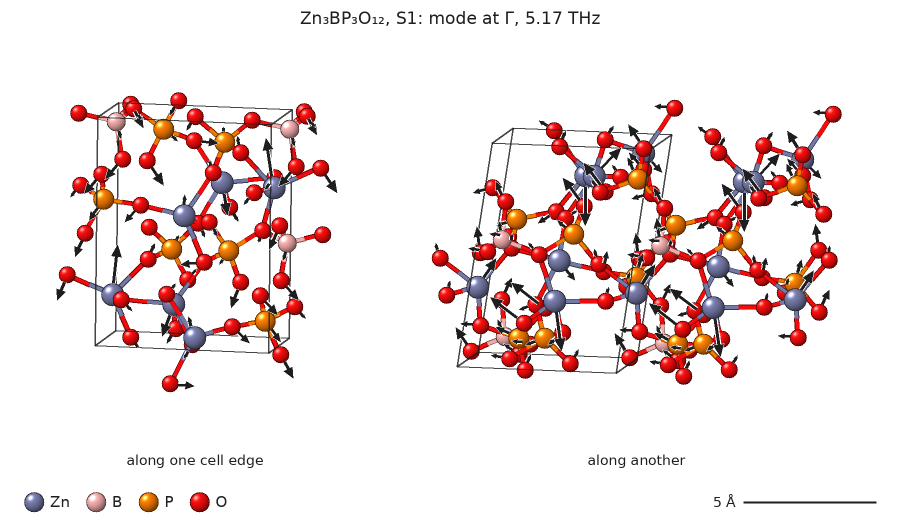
The mode at Γ in which Zn carries most of the motion, in S1: 5.17 THz (172 cm⁻¹). By kinetic energy it is 69% Zn and 23% O. The arrows give the atoms' displacements, much enlarged and seen along two edges of the cell. Those under 15% of the largest are left out.

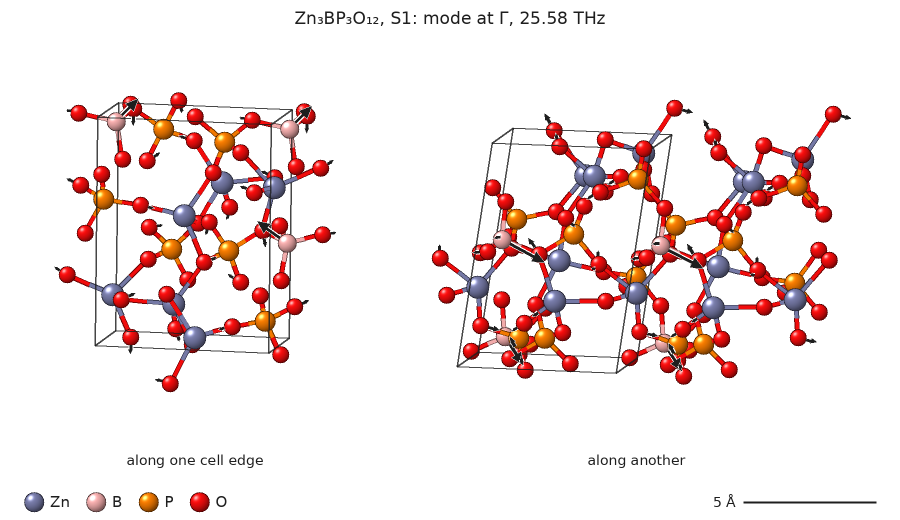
The mode at Γ in which B carries most of the motion, in S1: 25.58 THz (853 cm⁻¹). By kinetic energy it is 59% B and 37% O. The arrows give the atoms' displacements, much enlarged and seen along two edges of the cell. Those under 15% of the largest are left out.

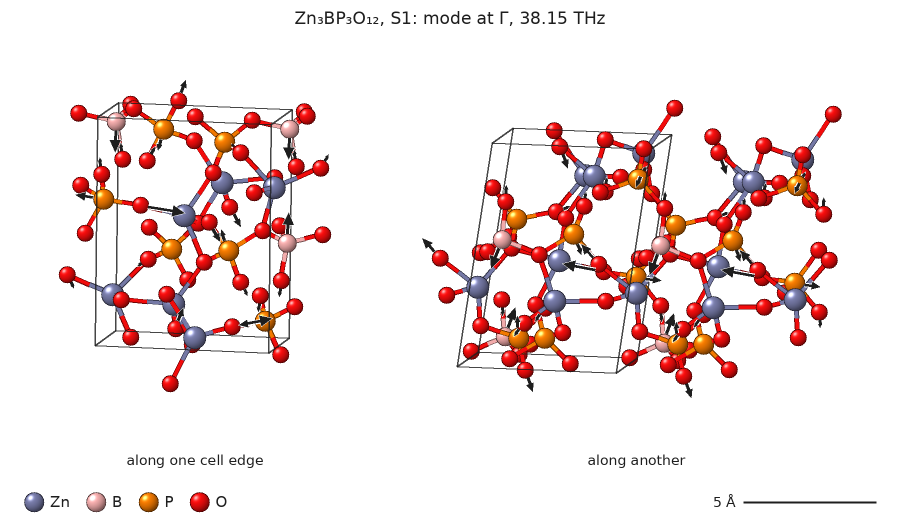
The highest mode at Γ, in S1: 38.15 THz (1272 cm⁻¹). By kinetic energy it is 61% O, 29% P and 10% B. The arrows give the atoms' displacements, much enlarged and seen along two edges of the cell. Those under 15% of the largest are left out.

## S2, at +2.3 meV/atom

Harmonic phonons, in a supercell of 114 atoms: the mean frequency is 15.84 THz and the highest 38.32 THz.
At the few wave vectors tested for instability, no mode lies below 0.3i THz.
On the mesh, 0.4% of the modes came out below 0.3i THz. Imaginary modes count as real in what follows.
The zero-point energy is 98.3 meV/atom. The vibrational free energy is 74.6 meV/atom at 300 K and -101.7 at 900 K, with entropies of 1.95 and 4.57 k per atom.

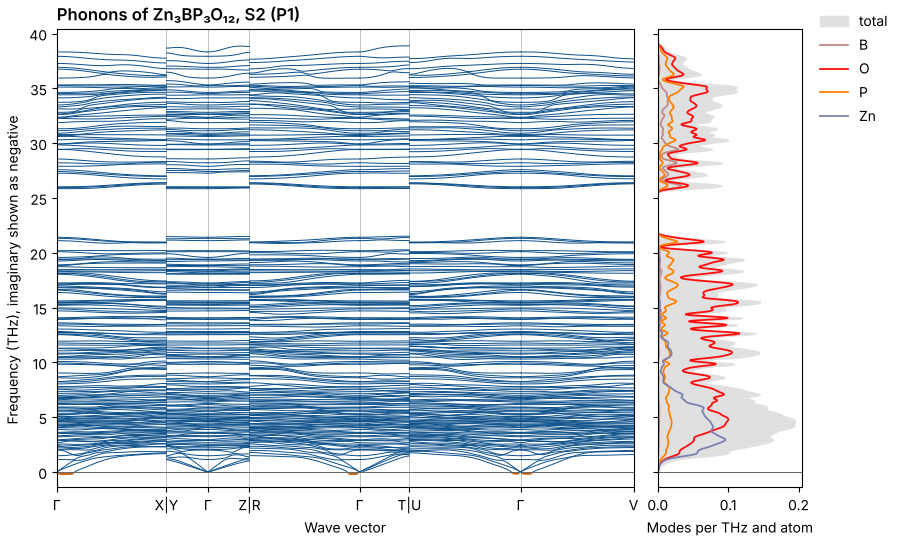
The phonon dispersion of S2, at +2.3 meV/atom, and its density of states by element, from finite displacements in a supercell of 912 atoms in the learned potential, with no splitting of longitudinal and transverse optical modes at Γ. A branch dips to 0.18i THz, but only where it is interpolated: at the wave vectors that the supercell holds, none is imaginary. The top tenth of the frequency range, which ends near 38.9 THz, is 61% O and 35% P by kinetic energy, and the lowest 15% of the modes are 52% Zn and 37% O.

## S6, at +4.9 meV/atom

Harmonic phonons, in a supercell of 114 atoms: the mean frequency is 15.77 THz and the highest 38.47 THz.
Unstable at q = (0.5, 0, 0.5), 1.73i THz (its cell is too large to follow); q = (0.5, 0.5, 0.5), 1.73i THz (its cell is too large to follow); q = (0, 0, 0), 0.86i THz; q = (0, 0.5, 0), 0.81i THz (its cell is too large to follow).
Following a mode lowered the energy by 4.9 meV/atom, so this is a saddle point.
On the mesh, 0.9% of the modes came out below 0.3i THz. Imaginary modes count as real in what follows.
The zero-point energy is 98.0 meV/atom. The vibrational free energy is 73.6 meV/atom at 300 K and -104.9 at 900 K, with entropies of 1.99 and 4.61 k per atom.

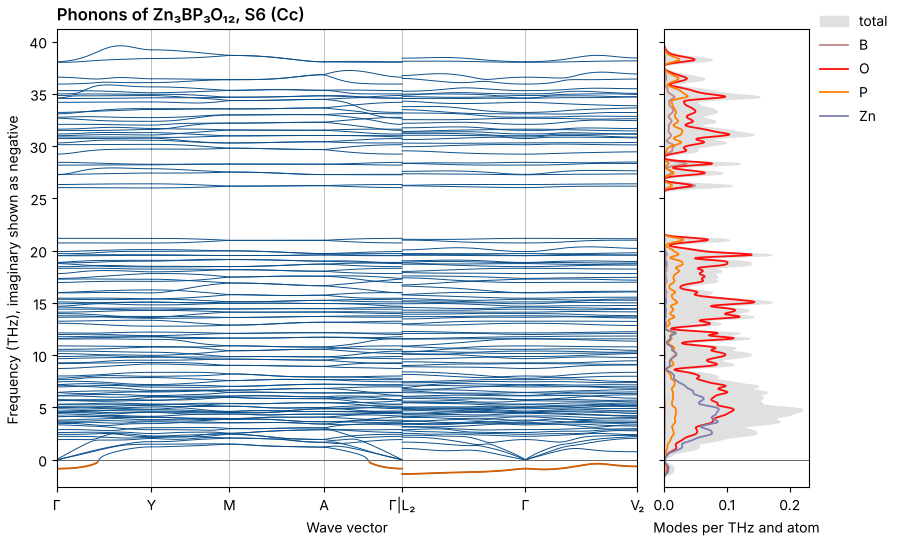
The phonon dispersion of S6, at +4.9 meV/atom, and its density of states by element, from finite displacements in a supercell of 1216 atoms in the learned potential, with no splitting of longitudinal and transverse optical modes at Γ. Branches fall to 1.36i THz, and 0.5% of all modes lie below 0.3i THz, so it is dynamically unstable. The top tenth of the frequency range, which ends near 39.5 THz, is 60% O and 34% P by kinetic energy.

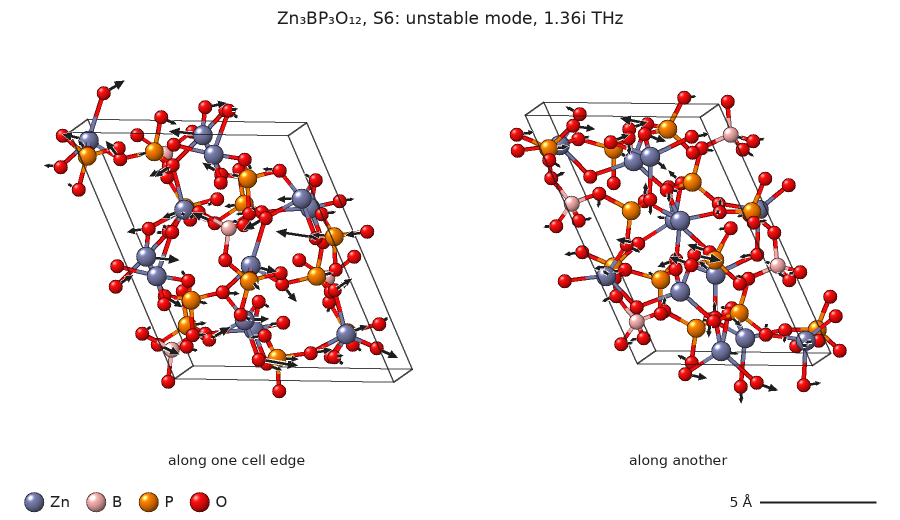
The softest mode of S6 among the wave vectors that the supercell holds, 1.36i THz at q = (0.5, 0, 0.5) in the primitive cell's axes, which is 48% Zn, 41% O and 11% P by kinetic energy. Moved along it and relaxed, the structure fell by 2.9 meV/atom. The arrows give the atoms' displacements, much enlarged and seen along two edges of the cell. Those under 15% of the largest are left out.
